# Raman spectrum: AgB3PbF12, polymorph S1

The nominal charges in AgB3PbF12 are Ag +1, B +3, Pb +2 and F -1.

## The Raman tensors

A vibration scatters light if it changes the polarisability. The modes are from r²SCAN+rVV10. Third-order perturbation theory in r²SCAN, in our DFT code, gives how a shift of each atom changes the cell's polarisability. It bounds its own error by the change between its k-meshes and by a sum rule.

It returned these slopes of the polarisability in Å², for a shift of each atom along each axis, and 0.0499 Å² as the bound on any one's error. They were then made to sum to zero over the atoms, and averaged over the symmetry.

| Atom | Shift | xx | yy | zz | yz | xz | xy |
| --- | --- | --- | --- | --- | --- | --- | --- |
| B1 | x | -1.9074 | 1.7299 | 0.7337 | -0.1190 | -0.2352 | 0.1058 |
| B1 | y | 0.0642 | -0.0238 | -0.1608 | 1.8345 | 0.0162 | 0.5811 |
| B1 | z | 0.9705 | -0.3009 | -0.8665 | -0.1098 | 0.7269 | 0.0330 |
| B2 | x | -0.9054 | -1.0335 | 1.6309 | -0.3975 | 0.8286 | 0.3269 |
| B2 | y | -0.0804 | -0.0915 | -0.0997 | -1.1920 | 0.2088 | 1.0038 |
| B2 | z | 0.1751 | -1.3077 | 0.5826 | 0.4395 | 0.6844 | -0.5955 |
| B3 | x | -0.1615 | -0.5980 | 0.5253 | -0.1423 | 0.3749 | -0.6939 |
| B3 | y | 0.2804 | 0.1046 | -0.0677 | -0.3225 | 0.2092 | -1.6664 |
| B3 | z | -0.1568 | 1.6211 | -0.9438 | -0.0412 | 1.6154 | -0.1007 |
| B4 | x | 1.9074 | -1.7299 | -0.7337 | -0.1190 | 0.2352 | 0.1058 |
| B4 | y | 0.0642 | -0.0238 | -0.1608 | -1.8345 | 0.0162 | -0.5811 |
| B4 | z | -0.9705 | 0.3009 | 0.8665 | -0.1098 | -0.7269 | 0.0330 |
| B5 | x | 0.9054 | 1.0335 | -1.6309 | -0.3975 | -0.8286 | 0.3269 |
| B5 | y | -0.0804 | -0.0915 | -0.0997 | 1.1920 | 0.2088 | -1.0038 |
| B5 | z | -0.1751 | 1.3077 | -0.5826 | 0.4395 | -0.6844 | -0.5955 |
| B6 | x | 0.1615 | 0.5980 | -0.5253 | -0.1423 | -0.3749 | -0.6939 |
| B6 | y | 0.2804 | 0.1046 | -0.0677 | 0.3225 | 0.2092 | 1.6664 |
| B6 | z | 0.1568 | -1.6211 | 0.9438 | -0.0412 | -1.6154 | -0.1007 |
| F1 | x | -1.5314 | -0.1797 | 0.0569 | 0.1014 | 0.3921 | -0.1627 |
| F1 | y | -0.7103 | -0.4888 | -0.2093 | 0.0835 | 0.0361 | -0.3158 |
| F1 | z | 0.8975 | 0.3727 | 0.5881 | -0.1218 | -0.1195 | 0.0866 |
| F2 | x | 1.1377 | 0.4364 | 1.0951 | 0.0941 | 0.6828 | 0.1739 |
| F2 | y | 0.2794 | 0.3228 | 0.3644 | 0.1787 | 0.1971 | 0.2221 |
| F2 | z | 0.1780 | -0.0451 | 0.2484 | 0.1213 | 0.6802 | -0.0080 |
| F3 | x | -0.5081 | -0.1671 | -0.0327 | -0.0292 | -0.1850 | -0.0269 |
| F3 | y | 0.1556 | 0.1326 | 0.1465 | -0.2766 | -0.0748 | 0.0966 |
| F3 | z | -0.2174 | -0.3459 | -1.9495 | 0.0237 | 0.4936 | 0.0859 |
| F4 | x | -0.2487 | -0.4583 | 0.1323 | -0.0293 | -0.6109 | 0.0395 |
| F4 | y | -0.0246 | -0.0051 | 0.0065 | -0.2066 | -0.0486 | -0.2056 |
| F4 | z | -1.3351 | 0.1232 | -2.1497 | 0.0324 | 1.3495 | -0.0399 |
| F5 | x | 0.9272 | 0.1477 | 2.0675 | 0.0318 | 0.5851 | 0.0375 |
| F5 | y | 0.0244 | 0.0040 | 0.0244 | -0.0427 | -0.0270 | 0.2944 |
| F5 | z | -0.0281 | -0.4412 | 1.7106 | 0.0083 | 0.8870 | 0.0690 |
| F6 | x | -2.9587 | 0.3352 | -0.0317 | 0.0318 | -0.4249 | -0.1129 |
| F6 | y | -0.0319 | -0.0005 | 0.0127 | 0.2818 | -0.0162 | -0.0917 |
| F6 | z | 0.9786 | 0.3479 | 0.8036 | 0.0018 | 0.0503 | -0.0016 |
| F7 | x | 1.5314 | 0.1797 | -0.0569 | 0.1014 | -0.3921 | -0.1627 |
| F7 | y | -0.7103 | -0.4888 | -0.2093 | -0.0835 | 0.0361 | 0.3158 |
| F7 | z | -0.8975 | -0.3727 | -0.5881 | -0.1218 | 0.1195 | 0.0866 |
| F8 | x | 0.3573 | 0.5251 | -0.1224 | -0.0811 | -0.0789 | -0.7078 |
| F8 | y | -1.2369 | -1.6928 | -0.3253 | 0.1464 | -0.4418 | 1.2801 |
| F8 | z | -0.4035 | -0.6401 | -0.5739 | -0.1970 | -0.2686 | 0.1515 |
| F9 | x | 0.5081 | 0.1671 | 0.0327 | -0.0292 | 0.1850 | -0.0269 |
| F9 | y | 0.1556 | 0.1326 | 0.1465 | 0.2766 | -0.0748 | -0.0966 |
| F9 | z | 0.2174 | 0.3459 | 1.9495 | 0.0237 | -0.4936 | 0.0859 |
| F10 | x | -1.1377 | -0.4364 | -1.0951 | 0.0941 | -0.6828 | 0.1739 |
| F10 | y | 0.2794 | 0.3228 | 0.3644 | -0.1787 | 0.1971 | -0.2221 |
| F10 | z | -0.1780 | 0.0451 | -0.2484 | 0.1213 | -0.6802 | -0.0080 |
| F11 | x | -0.9272 | -0.1477 | -2.0675 | 0.0318 | -0.5851 | 0.0375 |
| F11 | y | 0.0244 | 0.0040 | 0.0244 | 0.0427 | -0.0270 | -0.2944 |
| F11 | z | 0.0281 | 0.4412 | -1.7106 | 0.0083 | -0.8870 | 0.0690 |
| F12 | x | 2.9587 | -0.3352 | 0.0317 | 0.0318 | 0.4249 | -0.1129 |
| F12 | y | -0.0319 | -0.0005 | 0.0127 | -0.2818 | -0.0162 | 0.0917 |
| F12 | z | -0.9786 | -0.3479 | -0.8036 | 0.0018 | -0.0503 | -0.0016 |
| F13 | x | 0.6533 | 0.2871 | 0.0604 | -0.0807 | -0.0032 | 0.3136 |
| F13 | y | 0.9519 | 1.7490 | 0.7325 | 1.0191 | -0.6183 | -0.6727 |
| F13 | z | 0.3430 | 0.7991 | 0.4518 | 0.6351 | -0.1469 | -0.2766 |
| F14 | x | 0.9046 | 1.2079 | 0.0873 | 0.1643 | -0.0200 | 1.0252 |
| F14 | y | 0.6288 | 1.5006 | 0.0089 | 0.1575 | 0.1253 | 1.3177 |
| F14 | z | -0.3046 | -0.6984 | -0.5204 | 0.0943 | -0.0186 | -0.2591 |
| F15 | x | -0.4065 | -1.0087 | -0.6228 | 0.5348 | -0.0026 | 0.3565 |
| F15 | y | 0.0735 | 1.6384 | 0.9500 | -1.3167 | 0.2083 | -0.5475 |
| F15 | z | 0.1239 | -0.3995 | -0.1157 | 0.6611 | -0.2977 | 0.1727 |
| F16 | x | 0.2487 | 0.4583 | -0.1323 | -0.0293 | 0.6109 | 0.0395 |
| F16 | y | -0.0246 | -0.0051 | 0.0065 | 0.2066 | -0.0486 | 0.2056 |
| F16 | z | 1.3351 | -0.1232 | 2.1497 | 0.0324 | -1.3495 | -0.0399 |
| F17 | x | 0.2310 | -0.0581 | -0.0525 | 0.2092 | 0.2764 | -0.3055 |
| F17 | y | -0.2435 | -1.3397 | -0.2944 | 1.0619 | 0.3280 | -0.7709 |
| F17 | z | 0.5042 | 1.4047 | 0.7974 | -0.8533 | -0.2860 | 0.6292 |
| F18 | x | -0.4505 | -1.0497 | -0.6259 | -0.5134 | -0.0119 | -0.4047 |
| F18 | y | -0.1914 | -1.7911 | -0.9593 | -1.2526 | -0.2241 | -0.5643 |
| F18 | z | 0.0433 | -0.3806 | -0.0786 | -0.6188 | -0.2977 | -0.1707 |
| F19 | x | -0.2310 | 0.0581 | 0.0525 | 0.2092 | -0.2764 | -0.3055 |
| F19 | y | -0.2435 | -1.3397 | -0.2944 | -1.0619 | 0.3280 | 0.7709 |
| F19 | z | -0.5042 | -1.4047 | -0.7974 | -0.8533 | 0.2860 | 0.6292 |
| F20 | x | -0.3573 | -0.5251 | 0.1224 | -0.0811 | 0.0789 | -0.7078 |
| F20 | y | -1.2369 | -1.6928 | -0.3253 | -0.1464 | -0.4418 | -1.2801 |
| F20 | z | 0.4035 | 0.6401 | 0.5739 | -0.1970 | 0.2686 | 0.1515 |
| F21 | x | 0.4505 | 1.0497 | 0.6259 | -0.5134 | 0.0119 | -0.4047 |
| F21 | y | -0.1914 | -1.7911 | -0.9593 | 1.2526 | -0.2241 | 0.5643 |
| F21 | z | -0.0433 | 0.3806 | 0.0786 | -0.6188 | 0.2977 | -0.1707 |
| F22 | x | -0.9046 | -1.2079 | -0.0873 | 0.1643 | 0.0200 | 1.0252 |
| F22 | y | 0.6288 | 1.5006 | 0.0089 | -0.1575 | 0.1253 | -1.3177 |
| F22 | z | 0.3046 | 0.6984 | 0.5204 | 0.0943 | 0.0186 | -0.2591 |
| F23 | x | -0.6533 | -0.2871 | -0.0604 | -0.0807 | 0.0032 | 0.3136 |
| F23 | y | 0.9519 | 1.7490 | 0.7325 | -1.0191 | -0.6183 | 0.6727 |
| F23 | z | -0.3430 | -0.7991 | -0.4518 | 0.6351 | 0.1469 | -0.2766 |
| F24 | x | 0.4065 | 1.0087 | 0.6228 | 0.5348 | 0.0026 | 0.3565 |
| F24 | y | 0.0735 | 1.6384 | 0.9500 | 1.3167 | 0.2083 | 0.5475 |
| F24 | z | -0.1239 | 0.3995 | 0.1157 | 0.6611 | 0.2977 | 0.1727 |
| Ag1 | x | 0.1763 | -0.8085 | 0.0855 | 0.1001 | 0.0392 | 0.0081 |
| Ag1 | y | -0.0181 | 0.0134 | -0.0131 | -0.1726 | 0.0293 | -0.7578 |
| Ag1 | z | -0.0717 | -0.1119 | 0.0807 | -0.0336 | 0.0905 | 0.0977 |
| Ag2 | x | -0.1763 | 0.8085 | -0.0855 | 0.1001 | -0.0392 | 0.0081 |
| Ag2 | y | -0.0181 | 0.0134 | -0.0131 | 0.1726 | 0.0293 | 0.7578 |
| Ag2 | z | 0.0717 | 0.1119 | -0.0807 | -0.0336 | -0.0905 | 0.0977 |
| Pb1 | x | -0.4906 | 0.0322 | 0.4810 | 0.1249 | -0.1897 | 0.0272 |
| Pb1 | y | 0.0790 | -0.0322 | -0.1164 | 0.0802 | 0.0925 | 0.0424 |
| Pb1 | z | -0.1004 | 0.0696 | 0.3568 | -0.0420 | 0.5410 | 0.1264 |
| Pb2 | x | 0.4906 | -0.0322 | -0.4810 | 0.1249 | 0.1897 | 0.0272 |
| Pb2 | y | 0.0790 | -0.0322 | -0.1164 | -0.0802 | 0.0925 | -0.0424 |
| Pb2 | z | 0.1004 | -0.0696 | -0.3568 | -0.0420 | -0.5410 | 0.1264 |

Summing over the atoms with a mode's eigenvector, over the roots of the masses, gives its Raman tensor, in Å²/√amu. A degenerate mode has one for each partner.

| cm⁻¹ | Symmetry | xx | yy | zz | yz | xz | xy |
| --- | --- | --- | --- | --- | --- | --- | --- |
| 16.1 | A | 0.004 | -0.002 | 0.006 | 0.000 | 0.027 | 0.000 |
| 33.0 | B | 0.000 | 0.000 | 0.000 | 0.012 | 0.000 | 0.083 |
| 43.1 | A | 0.055 | -0.072 | 0.009 | 0.000 | -0.031 | 0.000 |
| 45.3 | B | 0.000 | 0.000 | 0.000 | 0.012 | 0.000 | -0.021 |
| 50.4 | A | -0.015 | -0.071 | 0.016 | 0.000 | 0.052 | 0.000 |
| 52.9 | B | 0.000 | 0.000 | 0.000 | 0.025 | 0.000 | 0.003 |
| 54.2 | A | 0.083 | -0.021 | -0.056 | 0.000 | 0.008 | 0.000 |
| 59.5 | B | 0.000 | 0.000 | 0.000 | 0.024 | 0.000 | -0.044 |
| 64.0 | A | -0.014 | 0.009 | 0.000 | 0.000 | 0.003 | 0.000 |
| 68.4 | A | 0.008 | 0.008 | -0.005 | 0.000 | -0.016 | 0.000 |
| 68.7 | B | 0.000 | 0.000 | 0.000 | 0.022 | 0.000 | -0.042 |
| 74.5 | B | 0.000 | 0.000 | 0.000 | -0.041 | 0.000 | -0.017 |
| 75.5 | A | -0.036 | -0.026 | -0.045 | 0.000 | -0.009 | 0.000 |
| 82.6 | B | 0.000 | 0.000 | 0.000 | -0.098 | 0.000 | -0.045 |
| 83.5 | B | 0.000 | 0.000 | 0.000 | -0.022 | 0.000 | 0.100 |
| 84.4 | A | -0.029 | -0.023 | 0.036 | 0.000 | -0.033 | 0.000 |
| 91.9 | A | 0.021 | -0.001 | -0.043 | 0.000 | 0.022 | 0.000 |
| 93.4 | B | 0.000 | 0.000 | 0.000 | 0.017 | 0.000 | 0.030 |
| 95.0 | A | 0.071 | 0.003 | 0.014 | 0.000 | 0.003 | 0.000 |
| 96.6 | B | 0.000 | 0.000 | 0.000 | 0.067 | 0.000 | -0.049 |
| 99.8 | A | -0.154 | 0.017 | -0.117 | 0.000 | 0.008 | 0.000 |
| 101.8 | A | -0.031 | -0.012 | 0.038 | 0.000 | -0.035 | 0.000 |
| 103.3 | B | 0.000 | 0.000 | 0.000 | -0.003 | 0.000 | 0.039 |
| 104.3 | A | -0.019 | 0.025 | -0.081 | 0.000 | -0.095 | 0.000 |
| 110.4 | B | 0.000 | 0.000 | 0.000 | -0.041 | 0.000 | -0.043 |
| 111.6 | A | -0.127 | 0.061 | -0.084 | 0.000 | 0.006 | 0.000 |
| 112.2 | B | 0.000 | 0.000 | 0.000 | -0.063 | 0.000 | -0.007 |
| 113.6 | A | 0.062 | -0.015 | -0.110 | 0.000 | -0.030 | 0.000 |
| 116.9 | B | 0.000 | 0.000 | 0.000 | 0.001 | 0.000 | -0.060 |
| 119.1 | A | 0.026 | 0.024 | -0.019 | 0.000 | 0.084 | 0.000 |
| 119.2 | B | 0.000 | 0.000 | 0.000 | 0.016 | 0.000 | -0.038 |
| 130.5 | B | 0.000 | 0.000 | 0.000 | 0.014 | 0.000 | -0.005 |
| 134.7 | B | 0.000 | 0.000 | 0.000 | 0.080 | 0.000 | 0.063 |
| 136.5 | A | 0.046 | -0.126 | 0.053 | 0.000 | -0.028 | 0.000 |
| 142.0 | A | 0.069 | 0.030 | -0.107 | 0.000 | -0.064 | 0.000 |
| 148.1 | A | 0.039 | -0.042 | -0.081 | 0.000 | 0.098 | 0.000 |
| 148.3 | B | 0.000 | 0.000 | 0.000 | 0.000 | 0.000 | -0.071 |
| 153.8 | B | 0.000 | 0.000 | 0.000 | 0.048 | 0.000 | -0.001 |
| 156.0 | A | 0.020 | 0.102 | 0.060 | 0.000 | -0.006 | 0.000 |
| 161.8 | B | 0.000 | 0.000 | 0.000 | -0.038 | 0.000 | 0.073 |
| 166.2 | A | 0.004 | 0.224 | 0.014 | 0.000 | -0.012 | 0.000 |
| 169.8 | B | 0.000 | 0.000 | 0.000 | -0.036 | 0.000 | -0.005 |
| 172.3 | A | -0.187 | -0.245 | -0.109 | 0.000 | -0.002 | 0.000 |
| 175.9 | A | -0.228 | -0.292 | -0.250 | 0.000 | -0.009 | 0.000 |
| 197.4 | B | 0.000 | 0.000 | 0.000 | -0.028 | 0.000 | 0.063 |
| 340.3 | A | -0.025 | 0.136 | -0.041 | 0.000 | 0.077 | 0.000 |
| 342.8 | B | 0.000 | 0.000 | 0.000 | -0.057 | 0.000 | -0.031 |
| 345.0 | A | 0.000 | 0.095 | -0.007 | 0.000 | -0.087 | 0.000 |
| 346.3 | B | 0.000 | 0.000 | 0.000 | 0.042 | 0.000 | -0.064 |
| 347.8 | A | 0.177 | -0.022 | -0.188 | 0.000 | 0.013 | 0.000 |
| 350.3 | B | 0.000 | 0.000 | 0.000 | -0.068 | 0.000 | -0.075 |
| 355.9 | A | -0.036 | 0.066 | 0.057 | 0.000 | -0.087 | 0.000 |
| 360.8 | B | 0.000 | 0.000 | 0.000 | 0.207 | 0.000 | -0.011 |
| 363.5 | A | 0.095 | -0.050 | -0.154 | 0.000 | -0.123 | 0.000 |
| 363.8 | B | 0.000 | 0.000 | 0.000 | 0.026 | 0.000 | -0.208 |
| 367.6 | A | 0.040 | -0.006 | -0.096 | 0.000 | 0.126 | 0.000 |
| 373.5 | B | 0.000 | 0.000 | 0.000 | 0.048 | 0.000 | 0.057 |
| 507.4 | A | 0.055 | 0.000 | 0.022 | 0.000 | -0.089 | 0.000 |
| 508.4 | A | -0.037 | -0.010 | -0.012 | 0.000 | -0.011 | 0.000 |
| 510.1 | B | 0.000 | 0.000 | 0.000 | 0.023 | 0.000 | 0.083 |
| 511.7 | A | 0.189 | -0.160 | -0.098 | 0.000 | 0.031 | 0.000 |
| 511.8 | B | 0.000 | 0.000 | 0.000 | -0.090 | 0.000 | 0.076 |
| 512.3 | A | 0.033 | -0.132 | 0.247 | 0.000 | -0.035 | 0.000 |
| 513.8 | B | 0.000 | 0.000 | 0.000 | -0.043 | 0.000 | 0.026 |
| 516.5 | B | 0.000 | 0.000 | 0.000 | -0.218 | 0.000 | -0.051 |
| 518.1 | A | 0.033 | 0.140 | 0.037 | 0.000 | 0.132 | 0.000 |
| 518.4 | B | 0.000 | 0.000 | 0.000 | -0.082 | 0.000 | -0.262 |
| 518.6 | A | -0.044 | 0.197 | -0.217 | 0.000 | -0.170 | 0.000 |
| 522.6 | B | 0.000 | 0.000 | 0.000 | -0.061 | 0.000 | 0.054 |
| 523.8 | A | 0.303 | -0.173 | 0.094 | 0.000 | -0.137 | 0.000 |
| 523.8 | B | 0.000 | 0.000 | 0.000 | 0.241 | 0.000 | -0.135 |
| 526.6 | A | -0.274 | -0.050 | 0.178 | 0.000 | -0.140 | 0.000 |
| 528.4 | B | 0.000 | 0.000 | 0.000 | -0.036 | 0.000 | 0.098 |
| 529.2 | A | 0.029 | 0.237 | -0.097 | 0.000 | -0.065 | 0.000 |
| 531.8 | B | 0.000 | 0.000 | 0.000 | -0.100 | 0.000 | -0.134 |
| 773.0 | A | 0.179 | 0.120 | 0.059 | 0.000 | 0.062 | 0.000 |
| 773.7 | B | 0.000 | 0.000 | 0.000 | -0.018 | 0.000 | -0.024 |
| 774.5 | A | 0.354 | 0.279 | 0.232 | 0.000 | -0.060 | 0.000 |
| 775.0 | B | 0.000 | 0.000 | 0.000 | 0.005 | 0.000 | -0.028 |
| 778.1 | B | 0.000 | 0.000 | 0.000 | 0.016 | 0.000 | 0.006 |
| 781.9 | A | 1.138 | 1.138 | 1.171 | 0.000 | 0.008 | 0.000 |
| 975.6 | A | -0.650 | 0.027 | 0.702 | 0.000 | -0.297 | 0.000 |
| 976.3 | B | 0.000 | 0.000 | 0.000 | -0.067 | 0.000 | -0.081 |
| 978.6 | A | -0.168 | -0.066 | 0.234 | 0.000 | 0.528 | 0.000 |
| 981.1 | B | 0.000 | 0.000 | 0.000 | -0.078 | 0.000 | 0.127 |
| 995.3 | B | 0.000 | 0.000 | 0.000 | -0.030 | 0.000 | -0.243 |
| 1019.2 | A | -0.260 | 1.120 | -0.361 | 0.000 | 0.244 | 0.000 |
| 1036.4 | B | 0.000 | 0.000 | 0.000 | 0.113 | 0.000 | 0.983 |
| 1041.3 | A | 0.140 | -0.471 | 0.168 | 0.000 | 0.546 | 0.000 |
| 1043.2 | B | 0.000 | 0.000 | 0.000 | 0.932 | 0.000 | -0.048 |
| 1051.6 | A | -0.792 | 0.767 | 0.081 | 0.000 | 0.023 | 0.000 |
| 1057.2 | B | 0.000 | 0.000 | 0.000 | -0.439 | 0.000 | 0.398 |
| 1060.4 | B | 0.000 | 0.000 | 0.000 | 0.688 | 0.000 | 0.302 |
| 1064.1 | A | 0.023 | 0.551 | -0.462 | 0.000 | -0.051 | 0.000 |
| 1077.7 | A | -0.658 | -0.122 | 0.774 | 0.000 | -0.048 | 0.000 |
| 1082.0 | A | -0.072 | 0.032 | 0.010 | 0.000 | 0.752 | 0.000 |
| 1084.2 | B | 0.000 | 0.000 | 0.000 | -0.251 | 0.000 | -0.039 |
| 1100.2 | A | -0.053 | 0.241 | -0.298 | 0.000 | 0.066 | 0.000 |
| 1127.5 | B | 0.000 | 0.000 | 0.000 | 0.123 | 0.000 | -0.507 |

## The lines of a powder

A powder sees only a tensor's mean a and its anisotropy γ, summed in squares over any partners. The activity, here for each primitive cell, is 45a² + 7γ², and the depolarisation ratio is 3γ²/(45a² + 4γ²), which is 0.75 unless the mode keeps the whole symmetry. For the strongest line, at 782 cm⁻¹ (A), a² = 1.3201 and γ² = 0.0013 Å⁴/amu, so 45a² + 7γ² = 59.41. A line's area is the activity times (ν₀ − ν)⁴ (n + 1)/ν, where ν₀ is the laser's 18,797 cm⁻¹ and n is the mode's occupation, here 0.024 at 300 K. These modes include polar ones. Light that is sent straight back makes a wave along its own path, whose field mixes those modes and moves some of their scattering to other frequencies. So the waves were found for 300 directions, and each one's scattering was shared among the modes that it is made of, with a weight of 1/(1 + (Δ/15 cm⁻¹)⁴) for its distance Δ from each. That usually lowers a polar line's activity, and mixing can raise it. The depolarisation ratios are those of the plain tensors. For this line the activity that is seen becomes 59.42. As the share of the light that is sent straight back, this line's is 11.2 × 10⁻⁹ per cm and steradian.

| cm⁻¹ | Symmetry | a² | γ² | Activity (Å⁴/amu) | Activity seen | Depolarisation | Area (strongest = 100) | Kinetic energy and motion |
| --- | --- | --- | --- | --- | --- | --- | --- | --- |
| 16.1 | A | 0 | 0.0022 | 0.0157 | 0.0157 | 0.72 | 19.9 | Ag 57%, F 41% |
| 33.0 | B | 0 | 0.0210 | 0.147 | 0.145 | 0.75 | 45.4 | F 57%, Ag 39% |
| 43.1 | A | 0 | 0.0153 | 0.107 | 0.107 | 0.75 | 20.1 | F 46%, Ag 40% |
| 45.3 | B | 0 | 0.0018 | 0.0126 | 0.0133 | 0.75 | 2.3 | Pb 68%, F 27% |
| 50.4 | A | 0.0005 | 0.0140 | 0.123 | 0.123 | 0.52 | 17.1 | F 42%, Ag 32%, Pb 24% |
| 52.9 | B | 0 | 0.0020 | 0.0137 | 0.0142 | 0.75 | 1.8 | F 38%, Ag 38%, Pb 22% |
| 54.2 | A | 0 | 0.0159 | 0.111 | 0.105 | 0.75 | 12.7 | F 60%, Pb 22% |
| 59.5 | B | 0 | 0.0075 | 0.0523 | 0.0523 | 0.75 | 5.3 | F 37%, Ag 36%, Pb 24% |
| 64.0 | A | 0 | 0.0004 | 0.0031 | 0.0049 | 0.70 | 0.4 | Ag 42%, Pb 39%, F 19% |
| 68.4 | A | 0 | 0.0009 | 0.0069 | 0.0174 | 0.66 | 1.4 | Pb 50%, F 41% |
| 68.7 | B | 0 | 0.0067 | 0.0470 | 0.0379 | 0.75 | 2.9 | F 82%; turns BF₄ groups |
| 74.5 | B | 0 | 0.0059 | 0.0412 | 0.0422 | 0.75 | 2.8 | F 89%; turns BF₄ groups |
| 75.5 | A | 0.0013 | 0.0005 | 0.0610 | 0.0538 | 0.02 | 3.5 | F 56%, Pb 32% |
| 82.6 | B | 0 | 0.0347 | 0.243 | 0.215 | 0.75 | 11.9 | F 78% |
| 83.5 | B | 0 | 0.0317 | 0.222 | 0.195 | 0.75 | 10.6 | F 82%; shifts BF₄ groups |
| 84.4 | A | 0 | 0.0071 | 0.0512 | 0.0938 | 0.72 | 5.0 | F 76%, Ag 16% |
| 91.9 | A | 0.0001 | 0.0046 | 0.0349 | 0.0337 | 0.65 | 1.5 | F 81% |
| 93.4 | B | 0 | 0.0037 | 0.0259 | 0.0452 | 0.75 | 2.0 | F 88%; turns BF₄ groups |
| 95.0 | A | 0.0009 | 0.0040 | 0.0670 | 0.0801 | 0.22 | 3.4 | F 79% |
| 96.6 | B | 0 | 0.0206 | 0.144 | 0.129 | 0.75 | 5.4 | F 73%, Pb 19% |
| 99.8 | A | 0.0072 | 0.0245 | 0.494 | 0.408 | 0.18 | 16.0 | F 89% |
| 101.8 | A | 0 | 0.0074 | 0.0517 | 0.0846 | 0.75 | 3.2 | F 89%; turns BF₄ groups |
| 103.3 | B | 0 | 0.0046 | 0.0321 | 0.150 | 0.75 | 5.5 | F 65%, Pb 24% |
| 104.3 | A | 0.0006 | 0.0353 | 0.275 | 0.241 | 0.63 | 8.7 | F 86% |
| 110.4 | B | 0 | 0.0104 | 0.0731 | 0.0843 | 0.75 | 2.8 | F 82% |
| 111.6 | A | 0.0025 | 0.0294 | 0.318 | 0.229 | 0.38 | 7.4 | F 91% |
| 112.2 | B | 0 | 0.0120 | 0.0837 | 0.135 | 0.75 | 4.3 | F 79% |
| 113.6 | A | 0.0004 | 0.0249 | 0.194 | 0.174 | 0.63 | 5.4 | F 93% |
| 116.9 | B | 0 | 0.0110 | 0.0767 | 0.0881 | 0.75 | 2.6 | F 85% |
| 119.1 | A | 0.0001 | 0.0233 | 0.168 | 0.118 | 0.71 | 3.4 | F 86% |
| 119.2 | B | 0 | 0.0051 | 0.0355 | 0.0685 | 0.75 | 2.0 | F 82%; shifts BF₄ groups |
| 130.5 | B | 0 | 0.0007 | 0.0049 | 0.0766 | 0.75 | 1.9 | F 81%; shifts BF₄ groups |
| 134.7 | B | 0 | 0.0314 | 0.220 | 0.127 | 0.75 | 2.9 | F 86% |
| 136.5 | A | 0.0001 | 0.0331 | 0.236 | 0.226 | 0.73 | 5.1 | F 82%; shifts BF₄ groups |
| 142.0 | A | 0 | 0.0380 | 0.266 | 0.166 | 0.75 | 3.5 | F 76% |
| 148.1 | A | 0.0008 | 0.0399 | 0.314 | 0.247 | 0.62 | 4.8 | F 82% |
| 148.3 | B | 0 | 0.0150 | 0.105 | 0.146 | 0.75 | 2.9 | F 85% |
| 153.8 | B | 0 | 0.0069 | 0.0480 | 0.120 | 0.75 | 2.2 | F 85% |
| 156.0 | A | 0.0037 | 0.0052 | 0.203 | 0.186 | 0.08 | 3.3 | F 82% |
| 161.8 | B | 0 | 0.0206 | 0.144 | 0.146 | 0.75 | 2.5 | F 84% |
| 166.2 | A | 0.0065 | 0.0468 | 0.622 | 0.612 | 0.29 | 9.8 | F 87%; shifts BF₄ groups |
| 169.8 | B | 0 | 0.0041 | 0.0284 | 0.257 | 0.75 | 4.0 | F 82% |
| 172.3 | A | 0.0325 | 0.0140 | 1.56 | 1.10 | 0.03 | 16.6 | F 85%; turns BF₄ groups |
| 175.9 | A | 0.0660 | 0.0034 | 2.99 | 3.10 | 0.00 | 45.3 | F 90%; turns BF₄ groups |
| 197.4 | B | 0 | 0.0144 | 0.101 | 0.100 | 0.75 | 1.2 | F 74%, Ag 21% |
| 340.3 | A | 0.0005 | 0.0464 | 0.349 | 0.349 | 0.66 | 1.8 | F 100%; bends BF₄ groups |
| 342.8 | B | 0 | 0.0127 | 0.0886 | 0.102 | 0.75 | 0.5 | F 100%; bends BF₄ groups |
| 345.0 | A | 0.0008 | 0.0324 | 0.265 | 0.265 | 0.58 | 1.3 | F 100%; bends BF₄ groups |
| 346.3 | B | 0 | 0.0178 | 0.124 | 0.145 | 0.75 | 0.7 | F 100%; bends BF₄ groups |
| 347.8 | A | 0.0001 | 0.101 | 0.712 | 0.686 | 0.74 | 3.4 | F 100%; bends BF₄ groups |
| 350.3 | B | 0 | 0.0304 | 0.213 | 0.210 | 0.75 | 1.0 | F 100%; bends BF₄ groups |
| 355.9 | A | 0.0008 | 0.0323 | 0.264 | 0.262 | 0.58 | 1.3 | F 100%; bends BF₄ groups |
| 360.8 | B | 0 | 0.129 | 0.901 | 0.870 | 0.75 | 4.1 | F 100%; bends BF₄ groups |
| 363.5 | A | 0.0013 | 0.0926 | 0.707 | 0.681 | 0.65 | 3.2 | F 100%; bends BF₄ groups |
| 363.8 | B | 0 | 0.132 | 0.921 | 0.971 | 0.75 | 4.6 | F 99%; bends BF₄ groups |
| 367.6 | A | 0.0004 | 0.0621 | 0.454 | 0.455 | 0.70 | 2.1 | F 100%; bends BF₄ groups |
| 373.5 | B | 0 | 0.0165 | 0.115 | 0.123 | 0.75 | 0.6 | F 100%; bends BF₄ groups |
| 507.4 | A | 0.0007 | 0.0258 | 0.210 | 0.213 | 0.58 | 0.6 | F 93%; bends BF₄ groups |
| 508.4 | A | 0.0004 | 0.0010 | 0.0246 | 0.0281 | 0.14 | 0.1 | F 92%; bends BF₄ groups |
| 510.1 | B | 0 | 0.0224 | 0.157 | 0.209 | 0.75 | 0.6 | F 92%; bends BF₄ groups |
| 511.7 | A | 0.0005 | 0.107 | 0.772 | 0.716 | 0.71 | 2.1 | F 92%; bends BF₄ groups |
| 511.8 | B | 0 | 0.0418 | 0.293 | 0.430 | 0.75 | 1.3 | F 92%; bends BF₄ groups |
| 512.3 | A | 0.0024 | 0.112 | 0.893 | 0.823 | 0.60 | 2.4 | F 92%; bends BF₄ groups |
| 513.8 | B | 0 | 0.0076 | 0.0529 | 0.0730 | 0.75 | 0.2 | F 93%; bends BF₄ groups |
| 516.5 | B | 0 | 0.151 | 1.06 | 0.982 | 0.75 | 2.8 | F 92%; bends BF₄ groups |
| 518.1 | A | 0.0049 | 0.0629 | 0.661 | 0.684 | 0.40 | 2.0 | F 92%; bends BF₄ groups |
| 518.4 | B | 0 | 0.226 | 1.58 | 1.69 | 0.75 | 4.8 | F 92%; bends BF₄ groups |
| 518.6 | A | 0.0005 | 0.216 | 1.53 | 1.38 | 0.73 | 3.9 | F 93%; bends BF₄ groups |
| 522.6 | B | 0 | 0.0197 | 0.138 | 0.158 | 0.75 | 0.4 | F 92%; bends BF₄ groups |
| 523.8 | A | 0.0056 | 0.228 | 1.84 | 1.85 | 0.59 | 5.2 | F 92%; bends BF₄ groups |
| 523.8 | B | 0 | 0.229 | 1.60 | 1.56 | 0.75 | 4.4 | F 93%; bends BF₄ groups |
| 526.6 | A | 0.0024 | 0.212 | 1.59 | 1.59 | 0.67 | 4.5 | F 93%; bends BF₄ groups |
| 528.4 | B | 0 | 0.0324 | 0.227 | 0.262 | 0.75 | 0.7 | F 93%; bends BF₄ groups |
| 529.2 | A | 0.0032 | 0.0981 | 0.829 | 0.839 | 0.55 | 2.3 | F 93%; bends BF₄ groups |
| 531.8 | B | 0 | 0.0835 | 0.585 | 0.591 | 0.75 | 1.6 | F 91%; bends BF₄ groups |
| 773.0 | A | 0.0142 | 0.0224 | 0.797 | 0.795 | 0.09 | 1.4 | F 99%; stretches B–F symmetrically |
| 773.7 | B | 0 | 0.0027 | 0.0190 | 0.0202 | 0.75 | 0.0 | F 99%; stretches B–F symmetrically |
| 774.5 | A | 0.0830 | 0.0221 | 3.89 | 3.88 | 0.02 | 6.6 | F 99%; stretches B–F symmetrically |
| 775.0 | B | 0 | 0.0025 | 0.0173 | 0.0228 | 0.75 | 0.0 | F 99%; stretches B–F symmetrically |
| 778.1 | B | 0 | 0.0009 | 0.0062 | 0.0067 | 0.75 | 0.0 | F 99%; stretches B–F symmetrically |
| 781.9 | A | 1.32 | 0.0013 | 59.4 | 59.4 | 0.00 | 100.0 | F 100%; stretches B–F symmetrically |
| 975.6 | A | 0.0007 | 1.63 | 11.5 | 11.3 | 0.75 | 14.4 | B 81%, F 19%; stretches B–F out of phase |
| 976.3 | B | 0 | 0.0335 | 0.235 | 1.24 | 0.75 | 1.6 | B 81%, F 19%; stretches B–F out of phase |
| 978.6 | A | 0 | 0.967 | 6.77 | 5.00 | 0.75 | 6.3 | B 81%, F 19%; stretches B–F out of phase |
| 981.1 | B | 0 | 0.0665 | 0.466 | 1.59 | 0.75 | 2.0 | B 81%, F 19%; stretches B–F out of phase |
| 995.3 | B | 0 | 0.180 | 1.26 | 1.26 | 0.75 | 1.6 | B 81%, F 19%; stretches B–F out of phase |
| 1019.2 | A | 0.0277 | 2.23 | 16.9 | 16.4 | 0.66 | 19.7 | B 80%, F 20%; stretches B–F out of phase |
| 1036.4 | B | 0 | 2.94 | 20.6 | 14.0 | 0.75 | 16.6 | B 80%, F 20%; stretches B–F out of phase |
| 1041.3 | A | 0.0030 | 1.29 | 9.13 | 8.03 | 0.73 | 9.4 | B 81%, F 19%; stretches B–F out of phase |
| 1043.2 | B | 0 | 2.62 | 18.3 | 10.8 | 0.75 | 12.6 | B 80%, F 20%; stretches B–F out of phase |
| 1051.6 | A | 0.0003 | 1.83 | 12.9 | 13.6 | 0.75 | 15.8 | B 80%, F 20%; stretches B–F out of phase |
| 1057.2 | B | 0 | 1.05 | 7.36 | 12.9 | 0.75 | 14.8 | B 81%, F 19%; stretches B–F out of phase |
| 1060.4 | B | 0 | 1.69 | 11.9 | 11.3 | 0.75 | 13.0 | B 80%, F 20%; stretches B–F out of phase |
| 1064.1 | A | 0.0014 | 0.777 | 5.51 | 6.64 | 0.74 | 7.6 | B 80%, F 20%; stretches B–F out of phase |
| 1077.7 | A | 0 | 1.58 | 11.0 | 12.3 | 0.75 | 13.8 | B 81%, F 19%; stretches B–F out of phase |
| 1082.0 | A | 0.0001 | 1.71 | 12.0 | 10.1 | 0.75 | 11.3 | B 81%, F 19%; stretches B–F out of phase |
| 1084.2 | B | 0 | 0.193 | 1.35 | 2.28 | 0.75 | 2.5 | B 81%, F 19%; stretches B–F out of phase |
| 1100.2 | A | 0.0013 | 0.232 | 1.68 | 1.67 | 0.70 | 1.8 | B 80%, F 20%; stretches B–F out of phase |
| 1127.5 | B | 0 | 0.816 | 5.71 | 5.58 | 0.75 | 5.9 | B 78%, F 22%; stretches B–F out of phase |

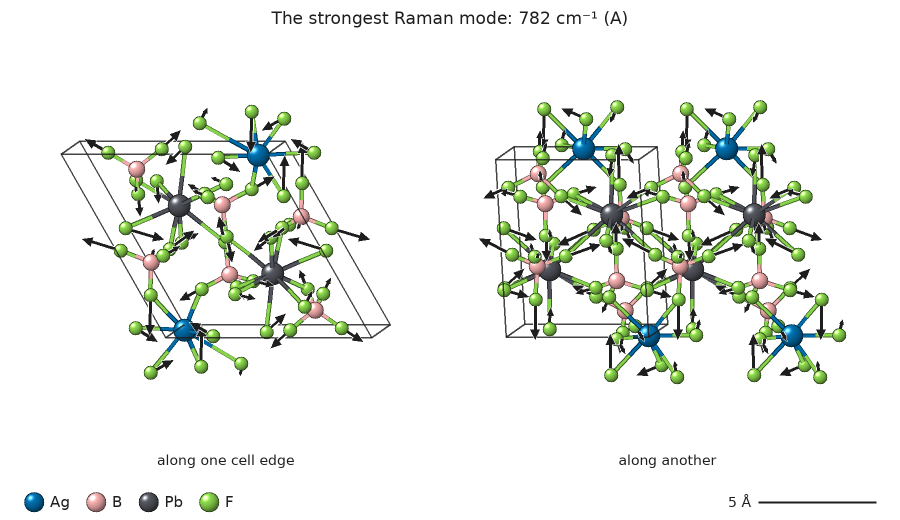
The strongest Raman mode of polymorph S1 of AgB3PbF12, at 782 cm⁻¹ (A). Its kinetic energy and motion: F 100%; stretches B–F symmetrically. The arrows give the atoms' displacements, much enlarged and seen along two edges of the cell. Those under 15% of the largest are left out.

With each line a Lorentzian of 6 cm⁻¹, an assumed width, the spectrum's peaks are as follows, in % of the tallest.

| cm⁻¹ | Height |
| --- | --- |
| 16 | 21.8 |
| 33 | 48.5 |
| 43 | 29.5 |
| 51 | 29.1 |
| 69 | 9.5 |
| 76 | 12.5 |
| 83 | 29.7 |
| 100 | 30.2 |
| 112 | 23.5 |
| 136 | 10.6 |
| 142 | 8.4 |
| 148 | 11.5 |
| 156 | 9.5 |
| 176 | 54.2 |
| 197 | 2.7 |
| 348 | 6.5 |
| 363 | 11.2 |
| 518 | 17.1 |
| 524 | 16.6 |
| 782 | 100.0 |
| 976 | 20.0 |
| 995 | 2.9 |
| 1019 | 20.9 |
| 1037 | 23.2 |
| 1042 | 26.1 |
| 1052 | 23.9 |
| 1058 | 27.6 |
| 1078 | 19.8 |
| 1081 | 18.9 |
| 1100 | 2.9 |
| 1128 | 6.2 |

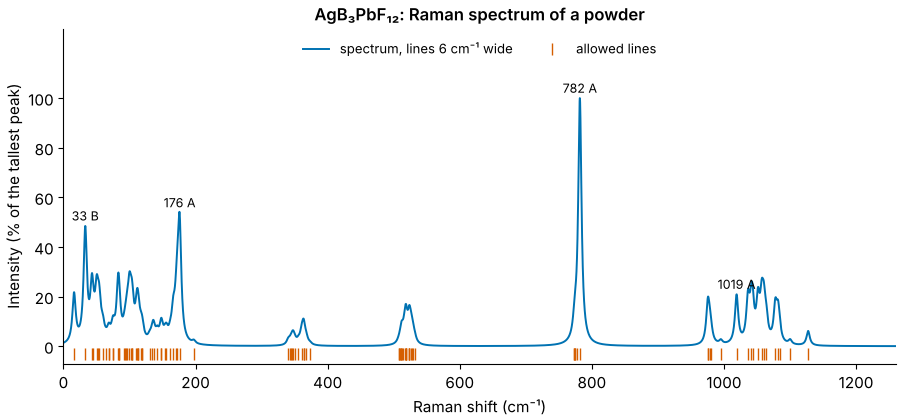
The Stokes Raman spectrum of a powder of polymorph S1 of AgB3PbF12, for a laser at 532 nm and 300 K, with resonance left out, with an assumed width of 6 cm⁻¹. The ticks mark every real line that symmetry allows.

## Error bars

The program's bound of 0.0499 Å² is 2% of the largest slope, 2.96 Å². An area goes as a slope's square, so the strongest lines' areas are within about 4%, and weak lines' less well.

The error bars are numerical, and rounded up. They leave out the functional's own error, which is usually the larger, and all effects of temperature.

```
Our DFT code, r²SCAN, the Raman tensors by third-order perturbation theory: 34 atoms (P2_1 at rest), 3×2×2 k-points, 500 eV, 96 s on one NVIDIA GB200 GPU
```

## Limits

The polarisability is the static one. Widths are assumed, and overtones and longitudinal lines are left out.
